# Thermoelectric transport: Zr5Po4F12, polymorph S1

The bands are VASP's, in r²SCAN, with a Hubbard U where the polymorph has one.

The nominal charges in Zr5Po4F12 are Zr +4, Po -2 and F -1.

## Thermoelectric transport in Zr5Po4F12 (S1)

The values are those of state S1, which stands for the polymorph. The bands, and any rates of scattering, are those of the calculation of the carriers.

### From the bands alone

The Seebeck coefficient S is the mean entropy that a carrier takes with it, over its charge. It depends on how the time between collisions changes with energy, and not on its size, so with few carriers, all of one kind, the bands nearly settle it. Rigid bands are filled to each doping. Two simple models show how much it hangs on the scattering: one time for all carriers, and a rate in proportion to the density of states, as sound waves give. σ/τ is the conductivity for each second of that one time. A mean S is tr(σS)/tr σ, in which each direction counts by its conductivity, so off-diagonal terms can put it outside the three entries shown. The second model's rate can turn the sign of S, which is that model's doing and no prediction. Where heat excites about as many carriers as the doping gives, electrons and holes cancel in S, which then hangs on the gap and on the ratio of their times.

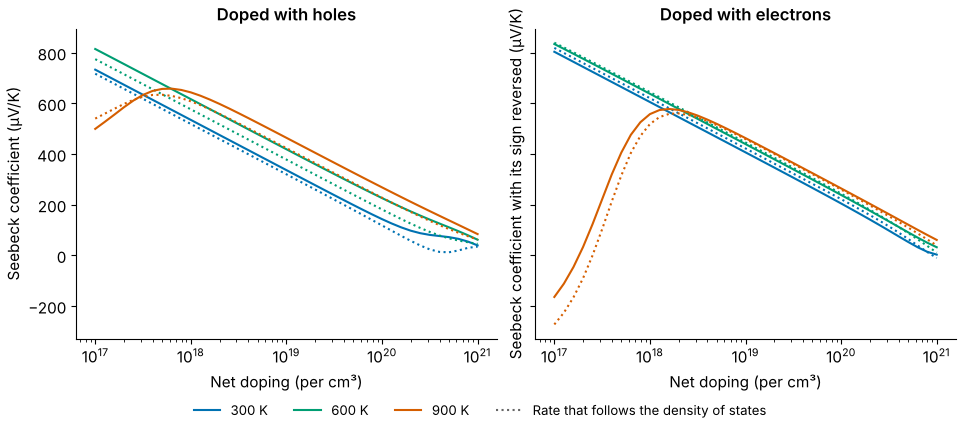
The Seebeck coefficient of Zr5Po4F12 (S1) from its bands alone, for grains side by side. Solid lines give every carrier the same time between collisions, and dotted ones a rate of scattering in proportion to the density of states.

With holes, BoltzTraP2's sums give the following, with S in μV/K:

| T (K) | Net doping per cm³ | Fermi level into the band (eV) | S xx | S yy | S zz | Mean S | Mean S in the second model | σ/τ (S/(m s)) |
| --- | --- | --- | --- | --- | --- | --- | --- | --- |
| 300 | 10¹⁷ | −0.172 | +733 | +767 | +768 | +734 | +718 | 3.70×10¹⁵ |
| 300 | 3×10¹⁷ | −0.143 | +638 | +673 | +674 | +639 | +623 | 1.11×10¹⁶ |
| 300 | 10¹⁸ | −0.112 | +534 | +569 | +570 | +535 | +519 | 3.69×10¹⁶ |
| 300 | 3×10¹⁸ | −0.083 | +439 | +475 | +477 | +441 | +424 | 1.11×10¹⁷ |
| 300 | 10¹⁹ | −0.051 | +336 | +373 | +378 | +337 | +320 | 3.66×10¹⁷ |
| 300 | 3×10¹⁹ | −0.019 | +242 | +284 | +298 | +243 | +225 | 1.08×10¹⁸ |
| 300 | 10²⁰ | +0.024 | +142 | +203 | +245 | +143 | +118 | 3.33×10¹⁸ |
| 300 | 3×10²⁰ | +0.085 | +72 | +166 | +185 | +82 | +27 | 8.12×10¹⁸ |
| 300 | 10²¹ | +0.185 | +27 | +54 | −19 | +40 | +35 | 2.05×10¹⁹ |
| 600 | 10¹⁷ | −0.389 | +806 | +887 | +871 | +815 | +775 | 2.83×10¹⁵ |
| 600 | 3×10¹⁷ | −0.333 | +712 | +794 | +777 | +721 | +681 | 8.49×10¹⁵ |
| 600 | 10¹⁸ | −0.270 | +608 | +690 | +674 | +617 | +577 | 2.83×10¹⁶ |
| 600 | 3×10¹⁸ | −0.213 | +514 | +596 | +579 | +523 | +482 | 8.48×10¹⁶ |
| 600 | 10¹⁹ | −0.150 | +410 | +492 | +475 | +419 | +379 | 2.81×10¹⁷ |
| 600 | 3×10¹⁹ | −0.091 | +316 | +399 | +381 | +326 | +284 | 8.33×10¹⁷ |
| 600 | 10²⁰ | −0.021 | +215 | +297 | +276 | +227 | +182 | 2.65×10¹⁸ |
| 600 | 3×10²⁰ | +0.056 | +128 | +203 | +168 | +145 | +96 | 7.09×10¹⁸ |
| 600 | 10²¹ | +0.179 | +44 | +82 | +17 | +62 | +46 | 1.80×10¹⁹ |
| 900 | 10¹⁷ | −0.567 | +716 | +188 | +161 | +500 | +540 | 6.23×10¹⁵ |
| 900 | 3×10¹⁷ | −0.527 | +702 | +480 | +463 | +630 | +625 | 9.22×10¹⁵ |
| 900 | 10¹⁸ | −0.449 | +639 | +663 | +631 | +644 | +609 | 2.37×10¹⁶ |
| 900 | 3×10¹⁸ | −0.365 | +551 | +616 | +580 | +566 | +526 | 6.88×10¹⁶ |
| 900 | 10¹⁹ | −0.271 | +448 | +519 | +481 | +465 | +424 | 2.28×10¹⁷ |
| 900 | 3×10¹⁹ | −0.185 | +354 | +424 | +386 | +371 | +330 | 6.77×10¹⁷ |
| 900 | 10²⁰ | −0.085 | +251 | +320 | +280 | +269 | +228 | 2.19×10¹⁸ |
| 900 | 3×10²⁰ | +0.017 | +159 | +222 | +177 | +179 | +140 | 6.06×10¹⁸ |
| 900 | 10²¹ | +0.165 | +60 | +110 | +53 | +84 | +63 | 1.59×10¹⁹ |

With four different tenths of the k-points left out of the fit, the mean S at 300 K and 10¹⁹ holes per cm³ is +337.5, +336.9, +337.5 and +338.3.

With electrons, BoltzTraP2's sums give the following, with S in μV/K:

| T (K) | Net doping per cm³ | Fermi level into the band (eV) | S xx | S yy | S zz | Mean S | Mean S in the second model | σ/τ (S/(m s)) |
| --- | --- | --- | --- | --- | --- | --- | --- | --- |
| 300 | 10¹⁷ | −0.198 | −746 | −796 | −755 | −804 | −819 | 1.62×10¹⁵ |
| 300 | 3×10¹⁷ | −0.170 | −651 | −701 | −660 | −710 | −725 | 4.85×10¹⁵ |
| 300 | 10¹⁸ | −0.138 | −547 | −598 | −557 | −606 | −621 | 1.62×10¹⁶ |
| 300 | 3×10¹⁸ | −0.110 | −452 | −503 | −462 | −511 | −526 | 4.84×10¹⁶ |
| 300 | 10¹⁹ | −0.078 | −348 | −399 | −358 | −407 | −423 | 1.61×10¹⁷ |
| 300 | 3×10¹⁹ | −0.049 | −252 | −303 | −261 | −312 | −328 | 4.79×10¹⁷ |
| 300 | 10²⁰ | −0.013 | −142 | −196 | −152 | −205 | −222 | 1.55×10¹⁸ |
| 300 | 3×10²⁰ | +0.030 | −31 | −93 | −48 | −103 | −120 | 4.23×10¹⁸ |
| 300 | 10²¹ | +0.144 | −55 | −4 | −102 | −3 | +10 | 7.74×10¹⁸ |
| 600 | 10¹⁷ | −0.430 | −568 | −809 | −860 | −835 | −840 | 1.23×10¹⁵ |
| 600 | 3×10¹⁷ | −0.373 | −674 | −733 | −766 | −742 | −748 | 3.68×10¹⁵ |
| 600 | 10¹⁸ | −0.310 | −597 | −631 | −663 | −638 | −645 | 1.23×10¹⁶ |
| 600 | 3×10¹⁸ | −0.254 | −504 | −537 | −568 | −544 | −550 | 3.67×10¹⁶ |
| 600 | 10¹⁹ | −0.191 | −401 | −433 | −465 | −440 | −446 | 1.22×10¹⁷ |
| 600 | 3×10¹⁹ | −0.133 | −306 | −338 | −373 | −344 | −351 | 3.63×10¹⁷ |
| 600 | 10²⁰ | −0.066 | −202 | −232 | −278 | −239 | −244 | 1.17×10¹⁸ |
| 600 | 3×10²⁰ | +0.006 | −114 | −133 | −216 | −139 | −141 | 3.19×10¹⁸ |
| 600 | 10²¹ | +0.126 | −121 | −36 | −248 | −32 | −11 | 6.74×10¹⁸ |
| 900 | 10¹⁷ | −0.616 | +724 | −204 | −304 | +164 | +273 | 4.84×10¹⁵ |
| 900 | 3×10¹⁷ | −0.577 | +733 | −419 | −598 | −199 | −79 | 5.05×10¹⁵ |
| 900 | 10¹⁸ | −0.498 | +688 | −517 | −757 | −558 | −519 | 9.82×10¹⁵ |
| 900 | 3×10¹⁸ | −0.415 | +223 | −496 | −704 | −555 | −547 | 2.72×10¹⁶ |
| 900 | 10¹⁹ | −0.321 | −334 | −449 | −606 | −463 | −459 | 8.94×10¹⁶ |
| 900 | 3×10¹⁹ | −0.235 | −365 | −365 | −514 | −369 | −366 | 2.66×10¹⁷ |
| 900 | 10²⁰ | −0.137 | −282 | −262 | −417 | −265 | −260 | 8.57×10¹⁷ |
| 900 | 3×10²⁰ | −0.040 | −205 | −166 | −339 | −168 | −160 | 2.33×10¹⁸ |
| 900 | 10²¹ | +0.095 | −165 | −63 | −264 | −61 | −39 | 5.33×10¹⁸ |

With four different tenths of the k-points left out of the fit, the mean S at 300 K and 10¹⁹ electrons per cm³ is −407.2, −407.1, −407.1 and −407.1.

### Limits

The error bar on a Seebeck coefficient from the bands alone is its largest change when a tenth of the k-points is left out of the fit. That covers the sampling alone, and not the functional or the model. Along [1 1 2] the holes' mass is over 3, so their motion that way would be by hopping, and band transport's values along it aren't to be believed. Along (0.95, 0.29, −0.07) and [1 1 2] the electrons' mass is over 3, so their motion that way would be by hopping, and band transport's values along it aren't to be believed. Spin–orbit coupling is left out of S1, though heavy elements make up much of a band edge in the run that relaxed the cell, so that side's mass is uncertain. No power factor is given. It would need the static permittivity and the elastic constants of this cell from DFT. The bands are taken as rigid, and as they are at 0 K. Whether the crystal can be doped so far, or survives these temperatures, isn't decided here.
